# Thermoelectric transport: Mg5Zn4O2F14, polymorph F2

The bands are VASP's, in r²SCAN, with a Hubbard U where the polymorph has one.

The nominal charges in Mg5Zn4O2F14 are Mg +2, Zn +2, O -2 and F -1.

## Thermoelectric transport in Mg5Zn4O2F14 (F2)

The values are those of one ordering, F2-1, which stands for 97% of the polymorph at 300 K. The other orderings are left out, and so is the scattering by disorder. The bands, and any rates of scattering, are those of the calculation of the carriers.

### From the bands alone

The Seebeck coefficient S is the mean entropy that a carrier takes with it, over its charge. It depends on how the time between collisions changes with energy, and not on its size, so with few carriers, all of one kind, the bands nearly settle it. Rigid bands are filled to each doping. Two simple models show how much it hangs on the scattering: one time for all carriers, and a rate in proportion to the density of states, as sound waves give. σ/τ is the conductivity for each second of that one time. A mean S is tr(σS)/tr σ, in which each direction counts by its conductivity, so off-diagonal terms can put it outside the three entries shown. The second model's rate can turn the sign of S, which is that model's doing and no prediction. Where heat excites about as many carriers as the doping gives, electrons and holes cancel in S, which then hangs on the gap and on the ratio of their times.

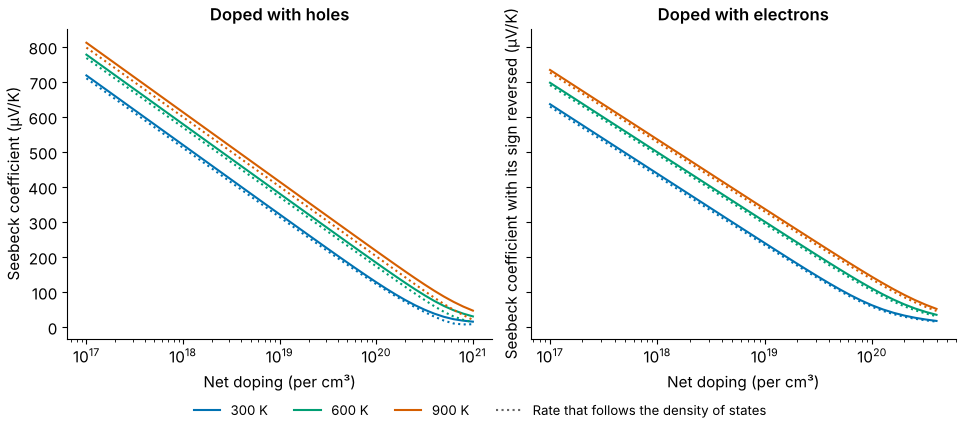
The Seebeck coefficient of Mg5Zn4O2F14 (F2) from its bands alone, for grains side by side. Solid lines give every carrier the same time between collisions, and dotted ones a rate of scattering in proportion to the density of states.

With holes, BoltzTraP2's sums give the following, with S in μV/K:

| T (K) | Net doping per cm³ | Fermi level into the band (eV) | S xx | S yy | S zz | Mean S | Mean S in the second model | σ/τ (S/(m s)) |
| --- | --- | --- | --- | --- | --- | --- | --- | --- |
| 300 | 10¹⁷ | −0.164 | +615 | +718 | +720 | +718 | +710 | 2.22×10¹⁵ |
| 300 | 3×10¹⁷ | −0.136 | +521 | +623 | +625 | +624 | +616 | 6.67×10¹⁵ |
| 300 | 10¹⁸ | −0.104 | +417 | +520 | +522 | +520 | +512 | 2.22×10¹⁶ |
| 300 | 3×10¹⁸ | −0.076 | +323 | +425 | +427 | +425 | +417 | 6.67×10¹⁶ |
| 300 | 10¹⁹ | −0.043 | +219 | +321 | +324 | +322 | +314 | 2.22×10¹⁷ |
| 300 | 3×10¹⁹ | −0.010 | +126 | +227 | +230 | +228 | +221 | 6.61×10¹⁷ |
| 300 | 10²⁰ | +0.039 | +29 | +127 | +133 | +128 | +123 | 2.15×10¹⁸ |
| 300 | 3×10²⁰ | +0.126 | +21 | +51 | +58 | +53 | +46 | 5.97×10¹⁸ |
| 300 | 10²¹ | +0.360 | +19 | +11 | +30 | +16 | +8 | 1.40×10¹⁹ |
| 600 | 10¹⁷ | −0.366 | +686 | +776 | +784 | +778 | +768 | 2.08×10¹⁵ |
| 600 | 3×10¹⁷ | −0.310 | +592 | +682 | +689 | +683 | +674 | 6.24×10¹⁵ |
| 600 | 10¹⁸ | −0.247 | +488 | +578 | +585 | +579 | +570 | 2.08×10¹⁶ |
| 600 | 3×10¹⁸ | −0.190 | +393 | +483 | +491 | +485 | +475 | 6.23×10¹⁶ |
| 600 | 10¹⁹ | −0.126 | +290 | +379 | +387 | +381 | +371 | 2.07×10¹⁷ |
| 600 | 3×10¹⁹ | −0.065 | +197 | +285 | +293 | +286 | +277 | 6.19×10¹⁷ |
| 600 | 10²⁰ | +0.012 | +101 | +182 | +190 | +184 | +173 | 2.02×10¹⁸ |
| 600 | 3×10²⁰ | +0.118 | +49 | +93 | +101 | +95 | +82 | 5.64×10¹⁸ |
| 600 | 10²¹ | +0.356 | +40 | +24 | +52 | +31 | +14 | 1.38×10¹⁹ |
| 900 | 10¹⁷ | −0.584 | +736 | +809 | +821 | +812 | +798 | 1.94×10¹⁵ |
| 900 | 3×10¹⁷ | −0.499 | +641 | +715 | +727 | +717 | +703 | 5.81×10¹⁵ |
| 900 | 10¹⁸ | −0.405 | +538 | +611 | +623 | +613 | +599 | 1.93×10¹⁶ |
| 900 | 3×10¹⁸ | −0.320 | +443 | +516 | +528 | +519 | +505 | 5.80×10¹⁶ |
| 900 | 10¹⁹ | −0.225 | +340 | +413 | +425 | +415 | +401 | 1.93×10¹⁷ |
| 900 | 3×10¹⁹ | −0.136 | +247 | +318 | +330 | +320 | +306 | 5.76×10¹⁷ |
| 900 | 10²⁰ | −0.028 | +151 | +214 | +227 | +217 | +202 | 1.88×10¹⁸ |
| 900 | 3×10²⁰ | +0.100 | +85 | +122 | +138 | +126 | +107 | 5.26×10¹⁸ |
| 900 | 10²¹ | +0.346 | +63 | +39 | +71 | +47 | +21 | 1.32×10¹⁹ |

With four different tenths of the k-points left out of the fit, the mean S at 300 K and 10¹⁹ holes per cm³ is +321.8, +321.8, +321.8 and +321.7.

With electrons, BoltzTraP2's sums give the following, with S in μV/K:

| T (K) | Net doping per cm³ | Fermi level into the band (eV) | S xx | S yy | S zz | Mean S | Mean S in the second model | σ/τ (S/(m s)) |
| --- | --- | --- | --- | --- | --- | --- | --- | --- |
| 300 | 10¹⁷ | −0.139 | −547 | −637 | −635 | −636 | −629 | 4.60×10¹⁵ |
| 300 | 3×10¹⁷ | −0.110 | −452 | −543 | −541 | −542 | −535 | 1.38×10¹⁶ |
| 300 | 10¹⁸ | −0.079 | −348 | −439 | −437 | −438 | −431 | 4.60×10¹⁶ |
| 300 | 3×10¹⁸ | −0.049 | −254 | −344 | −342 | −343 | −337 | 1.38×10¹⁷ |
| 300 | 10¹⁹ | −0.014 | −151 | −241 | −239 | −240 | −234 | 4.57×10¹⁷ |
| 300 | 3×10¹⁹ | +0.028 | −60 | −149 | −147 | −148 | −143 | 1.36×10¹⁸ |
| 300 | 10²⁰ | +0.112 | +4 | −63 | −61 | −62 | −58 | 4.31×10¹⁸ |
| 300 | 3×10²⁰ | +0.315 | +14 | −22 | −24 | −23 | −20 | 1.17×10¹⁹ |
| 600 | 10¹⁷ | −0.316 | −606 | −698 | −697 | −698 | −691 | 4.42×10¹⁵ |
| 600 | 3×10¹⁷ | −0.259 | −511 | −604 | −602 | −603 | −596 | 1.33×10¹⁶ |
| 600 | 10¹⁸ | −0.196 | −408 | −500 | −498 | −499 | −492 | 4.42×10¹⁶ |
| 600 | 3×10¹⁸ | −0.138 | −313 | −405 | −404 | −405 | −398 | 1.32×10¹⁷ |
| 600 | 10¹⁹ | −0.072 | −209 | −302 | −300 | −301 | −294 | 4.40×10¹⁷ |
| 600 | 3×10¹⁹ | −0.003 | −115 | −208 | −206 | −207 | −201 | 1.31×10¹⁸ |
| 600 | 10²⁰ | +0.105 | −21 | −110 | −110 | −110 | −104 | 4.22×10¹⁸ |
| 600 | 3×10²⁰ | +0.314 | +25 | −44 | −47 | −45 | −41 | 1.17×10¹⁹ |
| 900 | 10¹⁷ | −0.507 | −640 | −734 | −734 | −734 | −727 | 4.28×10¹⁵ |
| 900 | 3×10¹⁷ | −0.422 | −545 | −640 | −639 | −639 | −632 | 1.28×10¹⁶ |
| 900 | 10¹⁸ | −0.328 | −441 | −536 | −535 | −536 | −528 | 4.28×10¹⁶ |
| 900 | 3×10¹⁸ | −0.242 | −347 | −441 | −441 | −441 | −434 | 1.28×10¹⁷ |
| 900 | 10¹⁹ | −0.144 | −243 | −338 | −337 | −337 | −330 | 4.27×10¹⁷ |
| 900 | 3×10¹⁹ | −0.048 | −148 | −243 | −243 | −243 | −236 | 1.27×10¹⁸ |
| 900 | 10²⁰ | +0.088 | −46 | −143 | −144 | −143 | −136 | 4.13×10¹⁸ |
| 900 | 3×10²⁰ | +0.311 | +26 | −65 | −69 | −67 | −60 | 1.16×10¹⁹ |

With four different tenths of the k-points left out of the fit, the mean S at 300 K and 10¹⁹ electrons per cm³ is −240.0, −240.0, −240.0 and −240.0.

### Limits

The error bar on a Seebeck coefficient from the bands alone is its largest change when a tenth of the k-points is left out of the fit. That covers the sampling alone, and not the functional or the model. Along [0 0 1] the holes' mass is over 3, so their motion that way would be by hopping, and band transport's values along it aren't to be believed. Along [0 0 1] the electrons' mass is over 3, so their motion that way would be by hopping, and band transport's values along it aren't to be believed. No power factor is given. It would need the static permittivity and the elastic constants of this cell from DFT. The bands are taken as rigid, and as they are at 0 K. Whether the crystal can be doped so far, or survives these temperatures, isn't decided here.
